# The vibrations of Na3Hg2HN6O19

The nominal charges in Na3Hg2HN6O19 are Na +1, Hg +2, H +1, N +5 and O -2. These are the harmonic vibrations of its low states, in a learned interatomic potential.

## S1, at 0.0 meV/atom

Harmonic phonons, in a supercell of 124 atoms: the mean frequency is 16.44 THz and the highest 106.58 THz.
This small supercell only interpolates most wave vectors, so imaginary modes in it are weak evidence of instability. They came out at q = (0.5, 0, 0), 1.11i THz (its cell is too large to follow); q = (0, 0.5, 0.5), 0.98i THz (its cell is too large to follow); q = (0.5, 0, 0.5), 0.92i THz (its cell is too large to follow); q = (0, 0.5, 0), 0.83i THz (its cell is too large to follow).
On the mesh, 0.8% of the modes came out below 0.3i THz. Imaginary modes count as real in what follows.
The zero-point energy is 102.1 meV/atom. The vibrational free energy is 63.5 meV/atom at 300 K and -154.8 at 900 K, with entropies of 2.77 and 5.35 k per atom.

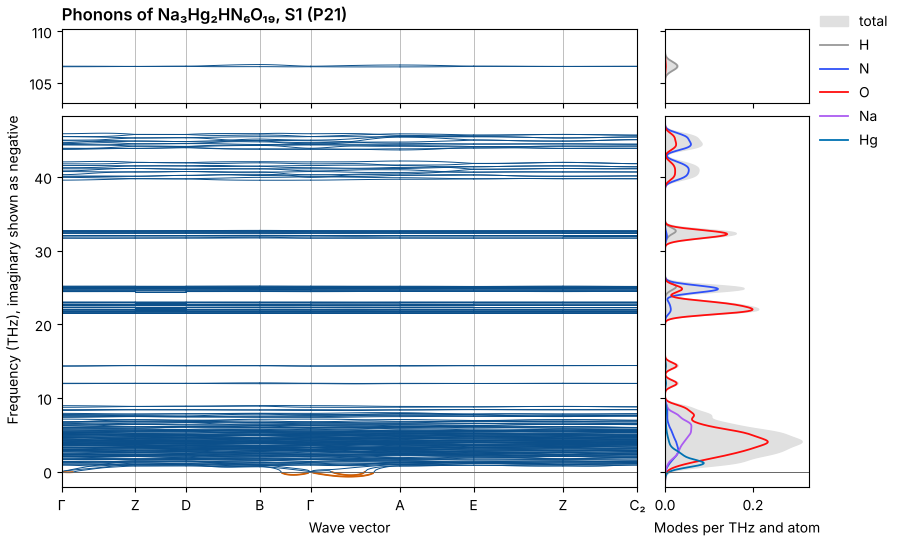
The phonon dispersion of S1, the lowest state, and its density of states by element, from finite displacements in a supercell of 496 atoms in the learned potential, with no splitting of longitudinal and transverse optical modes at Γ (the frequency axis is broken). A branch dips to 0.68i THz, but only where it is interpolated: at the wave vectors that the supercell holds, none is imaginary. The search's smaller supercell had given 1.11i THz at q = (0.5, 0, 0), which this one doesn't bear out. The top tenth of the frequency range, which ends near 106.8 THz, is 94% H by kinetic energy, and the lowest 15% of the modes are 49% O and 33% Hg.

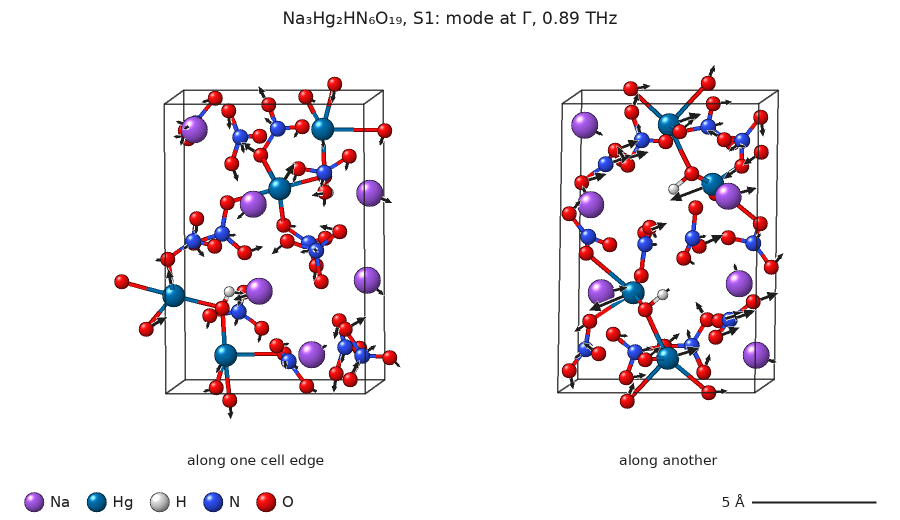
The lowest optical mode at Γ, in S1: 0.89 THz (30 cm⁻¹). By kinetic energy it is 82% Hg and 12% O. The arrows give the atoms' displacements, much enlarged and seen along two edges of the cell. Those under 15% of the largest are left out.

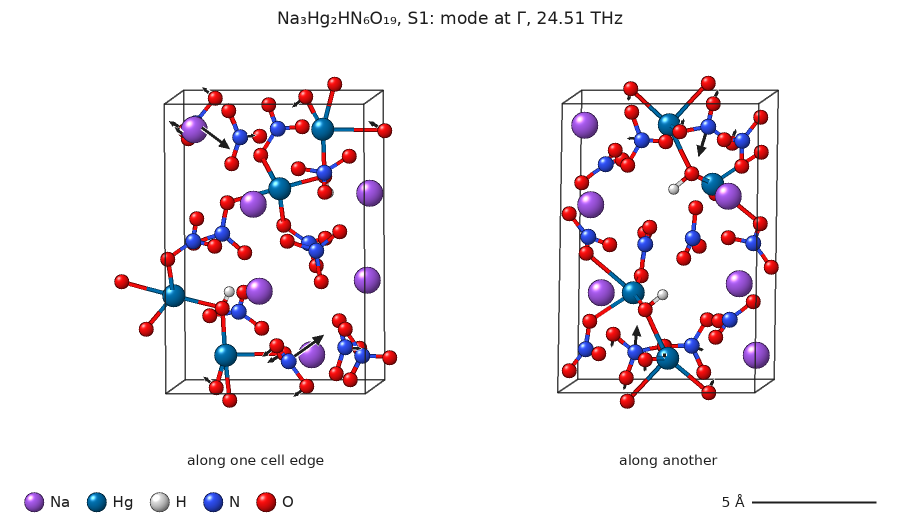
The mode at Γ in which N carries most of the motion, in S1: 24.51 THz (818 cm⁻¹). By kinetic energy it is 77% N and 23% O. The arrows give the atoms' displacements, much enlarged and seen along two edges of the cell. Those under 15% of the largest are left out.

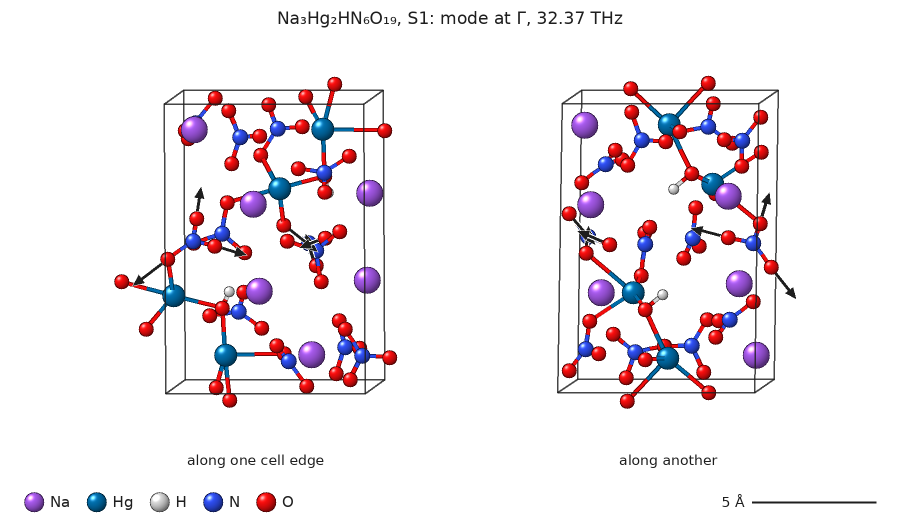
The mode at Γ in which O carries most of the motion, in S1: 32.37 THz (1080 cm⁻¹). By kinetic energy it is 99% O. The arrows give the atoms' displacements, much enlarged and seen along two edges of the cell. Those under 15% of the largest are left out.

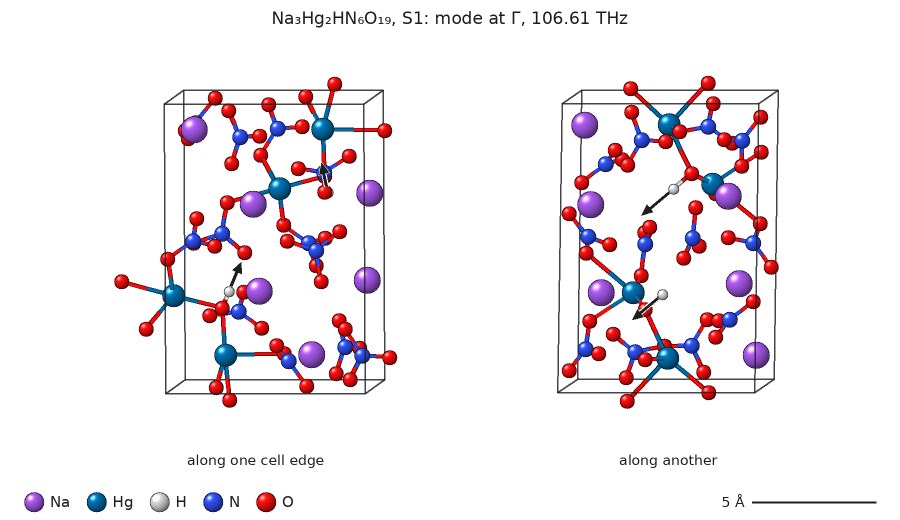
The highest mode at Γ, in S1: 106.61 THz (3556 cm⁻¹). By kinetic energy it is 94% H. The arrows give the atoms' displacements, much enlarged and seen along two edges of the cell. Those under 15% of the largest are left out.

## S2, at +1.5 meV/atom

Harmonic phonons, in a supercell of 124 atoms: the mean frequency is 16.46 THz and the highest 107.32 THz.
This small supercell only interpolates most wave vectors, so imaginary modes in it are weak evidence of instability. They came out at q = (0.5, 0, 0), 1.28i THz (its cell is too large to follow); q = (0, 0.5, 0.5), 1.21i THz (its cell is too large to follow); q = (0.5, 0, 0.5), 1.11i THz (its cell is too large to follow); q = (0, 0.5, 0), 1.01i THz (its cell is too large to follow).
On the mesh, 0.8% of the modes came out below 0.3i THz. Imaginary modes count as real in what follows.
The zero-point energy is 102.2 meV/atom. The vibrational free energy is 63.6 meV/atom at 300 K and -154.4 at 900 K, with entropies of 2.77 and 5.35 k per atom.

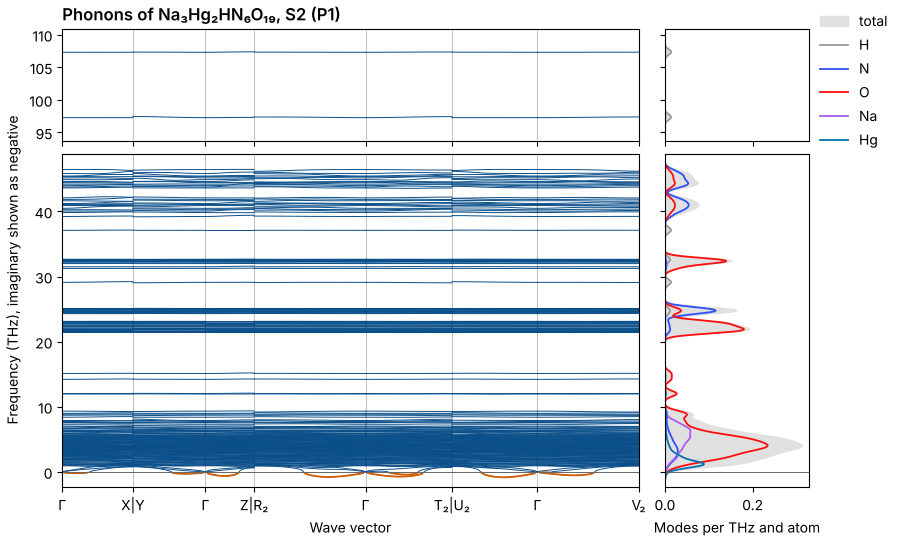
The phonon dispersion of S2, at +1.5 meV/atom, and its density of states by element, from finite displacements in a supercell of 496 atoms in the learned potential, with no splitting of longitudinal and transverse optical modes at Γ (the frequency axis is broken). A branch dips to 0.82i THz, but only where it is interpolated: at the wave vectors that the supercell holds, none is imaginary. The search's smaller supercell had given 1.28i THz at q = (0.5, 0, 0), which this one doesn't bear out. The top tenth of the frequency range, which ends near 107.4 THz, is 94% H by kinetic energy, and the lowest 15% of the modes are 49% O and 34% Hg.

## S4, at +2.1 meV/atom

Harmonic phonons, in a supercell of 124 atoms: the mean frequency is 16.47 THz and the highest 98.95 THz.
This small supercell only interpolates most wave vectors, so imaginary modes in it are weak evidence of instability. They came out at q = (0.5, 0, 0), 1.24i THz (its cell is too large to follow); q = (0.5, 0, 0.5), 1.11i THz (its cell is too large to follow); q = (0, 0.5, 0), 0.95i THz (its cell is too large to follow); q = (0, 0.5, 0.5), 0.93i THz (its cell is too large to follow).
On the mesh, 0.5% of the modes came out below 0.3i THz. Imaginary modes count as real in what follows.
The zero-point energy is 102.2 meV/atom. The vibrational free energy is 63.6 meV/atom at 300 K and -154.3 at 900 K, with entropies of 2.77 and 5.34 k per atom.

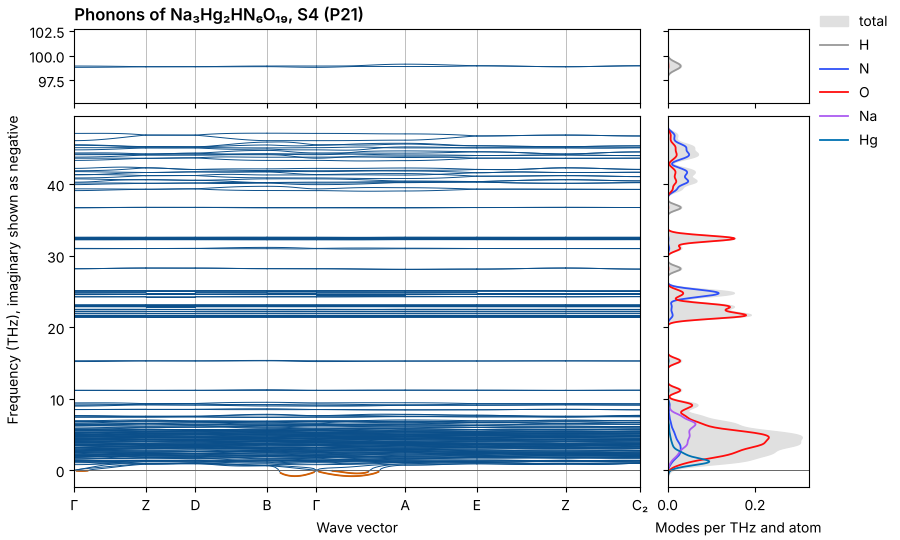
The phonon dispersion of S4, at +2.1 meV/atom, and its density of states by element, from finite displacements in a supercell of 496 atoms in the learned potential, with no splitting of longitudinal and transverse optical modes at Γ (the frequency axis is broken). A branch dips to 0.82i THz, but only where it is interpolated: at the wave vectors that the supercell holds, none is imaginary. The search's smaller supercell had given 1.24i THz at q = (0.5, 0, 0), which this one doesn't bear out. The top tenth of the frequency range, which ends near 99.1 THz, is 94% H by kinetic energy, and the lowest 15% of the modes are 48% O and 35% Hg.
